# Permittivity and Born charges: Zr2Si3Se9O, polymorph S1

The nominal charges in Zr2Si3Se9O are Zr +4, Si +4, Se -2 and O -2.

## The electrons' response

A steady field polarises the electrons while the nuclei stay where they are. Density-functional perturbation theory gives that response, local fields included, here in r²SCAN in our DFT code, starting from a mesh of 7×2×2 k-points. The cell is the one that was relaxed for the vibrations, in r²SCAN+rVV10, and the axes are its Cartesian ones. The gap in this run is 0.56 eV. Our DFT code warns that this mesh is coarse for a field, which can put ε∞ off by several percent.

It printed the following, with the sites numbered from 0 in the order O1, O2, O3, Si1, Si2, Si3, Si4, Si5, Si6, Si7, Si8, Si9, Se1, Se2, Se3, Se4, Se5, Se6, Se7, Se8, Se9, Se10, Se11, Se12, Se13, Se14, Se15, Se16, Se17, Se18, Se19, Se20, Se21, Se22, Se23, Se24, Se25, Se26, Se27, Zr1, Zr2, Zr3, Zr4, Zr5, Zr6.

```
  ε∞ (high-frequency dielectric tensor):
        4.768399    -0.000000    -0.482507
       -0.000000     9.556656     0.000000
       -0.482507     0.000000     6.005309
  Born effective charges Z* (e; rows j = field, columns β = displacement):
    site 0:
        -3.59852   -0.00000   -0.34703
        -0.00000   -1.26322    0.00000
        -0.64907    0.00000   -1.61646
    site 1:
        -3.94173   -0.00000    0.15979
        -0.00000   -1.27358    0.00000
        -0.23350    0.00000   -1.67075
    site 2:
        -2.45816   -0.00000   -0.82794
        -0.00000   -1.24461    0.00000
        -0.33899    0.00000   -2.35972
    site 3:
         2.08835   -0.00000    0.24678
        -0.00000    3.48337   -0.00000
         0.41451   -0.00000    3.04025
    site 4:
         2.56882   -0.00000   -0.81479
         0.00000    3.41317   -0.00000
        -0.40232   -0.00000    3.07201
    site 5:
         0.98899   -0.00000    0.46175
        -0.00000    2.79944   -0.00000
        -0.05081   -0.00000    2.03285
    site 6:
         2.54926   -0.00000    0.81548
         0.00000    3.44825   -0.00000
         0.55261   -0.00000    3.27005
    site 7:
         2.90201    0.00000   -0.43645
         0.00000    3.47327   -0.00000
        -1.02943   -0.00000    2.41875
    site 8:
         1.77127    0.00000   -1.06405
         0.00000    2.78074   -0.00000
        -1.30282   -0.00000    2.10492
    site 9:
         1.94950   -0.00000   -0.17260
        -0.00000    3.41835   -0.00000
        -0.76945   -0.00000    2.65595
    site 10:
         2.65260    0.00000   -0.99969
         0.00000    3.40417   -0.00000
        -0.13675   -0.00000    2.38892
    site 11:
         1.02954   -0.00000    0.19743
        -0.00000    2.82079   -0.00000
        -0.13378   -0.00000    2.25567
    site 12:
        -0.37069    0.00000   -0.14116
         0.00000   -2.79648    0.00000
        -0.44049    0.00000   -1.94818
    site 13:
        -0.52248   -0.00000    0.56684
         0.00000   -2.42787    0.00000
         0.32922    0.00000   -1.06906
    site 14:
        -0.76333    0.00000    0.70540
         0.00000   -1.62844    0.00000
         0.64979    0.00000   -1.81991
    site 15:
        -0.71112   -0.00000    0.54298
        -0.00000   -2.23585    0.00000
         0.65086    0.00000   -0.75004
    site 16:
        -0.49306    0.00000   -0.03737
         0.00000   -2.41177    0.00000
         0.12966    0.00000   -1.28035
    site 17:
        -0.64466    0.00000   -0.16838
         0.00000   -1.50232    0.00000
        -0.07042    0.00000   -1.33974
    site 18:
        -0.61245   -0.00000    0.27406
        -0.00000   -3.65951    0.00000
         0.20307    0.00000   -2.09009
    site 19:
        -0.81448   -0.00000    0.10150
        -0.00000   -3.61148    0.00000
         0.35200    0.00000   -1.87584
    site 20:
        -0.19102    0.00000   -0.24124
        -0.00000   -2.39601    0.00000
        -0.30209    0.00000   -1.18886
    site 21:
        -0.84425    0.00000   -0.73978
         0.00000   -2.83291    0.00000
        -0.91248    0.00000   -1.95069
    site 22:
        -0.89937   -0.00000    0.17454
        -0.00000   -2.32664    0.00000
         0.48262    0.00000   -0.51517
    site 23:
        -1.78981    0.00000    0.40955
         0.00000   -2.71824    0.00000
         1.00494    0.00000   -0.67859
    site 24:
        -0.31383    0.00000   -0.02976
         0.00000   -2.26723    0.00000
         0.07462    0.00000   -0.99253
    site 25:
        -1.04154    0.00000    0.54399
        -0.00000   -1.44001    0.00000
         0.66864    0.00000   -1.12509
    site 26:
        -0.85413    0.00000    0.48355
         0.00000   -2.49666    0.00000
         0.69085    0.00000   -1.27680
    site 27:
        -1.03679    0.00000    0.42377
         0.00000   -3.58811    0.00000
         0.25199    0.00000   -1.83246
    site 28:
        -0.87916    0.00000    0.45968
         0.00000   -3.69335    0.00000
         0.64737    0.00000   -1.93147
    site 29:
        -0.42436    0.00000   -0.36277
         0.00000   -2.26774    0.00000
        -0.09771    0.00000   -0.94063
    site 30:
        -0.43663    0.00000    0.39947
         0.00000   -1.68947    0.00000
         0.51338    0.00000   -1.86407
    site 31:
        -0.63453    0.00000    0.59842
         0.00000   -2.42403    0.00000
         0.22483    0.00000   -0.73373
    site 32:
        -1.15690    0.00000    0.84206
         0.00000   -1.59901    0.00000
         0.57185    0.00000   -1.09333
    site 33:
        -0.30799    0.00000   -0.32150
         0.00000   -2.29653    0.00000
        -0.12180    0.00000   -0.88058
    site 34:
        -0.64462    0.00000    0.10519
        -0.00000   -2.43852    0.00000
         0.16208    0.00000   -1.23187
    site 35:
        -0.75363   -0.00000    0.06887
         0.00000   -1.48169    0.00000
         0.03833    0.00000   -1.42057
    site 36:
        -0.79595    0.00000    0.58064
        -0.00000   -3.63486    0.00000
         0.36965    0.00000   -1.52148
    site 37:
        -0.77781    0.00000    0.40750
        -0.00000   -3.65800    0.00000
         0.34799    0.00000   -1.48670
    site 38:
        -0.19404    0.00000    0.15899
        -0.00000   -2.42690    0.00000
         0.30351    0.00000   -1.00795
    site 39:
         1.97468   -0.00000   -0.46622
         0.00000    7.27541   -0.00000
        -0.10747   -0.00000    3.52665
    site 40:
         1.18074   -0.00000   -0.03199
         0.00000    6.98368   -0.00000
        -0.22010   -0.00000    3.21293
    site 41:
         1.88259   -0.00000   -0.22351
         0.00000    7.20962   -0.00000
        -0.87274   -0.00000    3.21572
    site 42:
         1.94476   -0.00000   -1.07528
        -0.00000    6.97702   -0.00000
        -1.00594   -0.00000    2.74680
    site 43:
         2.06249   -0.00000   -0.62837
         0.00000    7.22194   -0.00000
        -0.13174   -0.00000    2.67211
    site 44:
         1.36140   -0.00000   -0.59839
         0.00000    7.02182   -0.00000
        -0.30448   -0.00000    2.87914
  Z* charge neutrality: 2.841e-1 e pre-enforcement
  solved inside a basis spanned on kpoints, on 16×4×4 k-points, which do not settle them: ε∞ is read to err by 1.6e-1, Z* by 1.7e-1 e
```

From the change between its meshes, our DFT code puts the error of ε∞ at 0.16 and that of the charges at 0.17 e.

The principal values of the electronic permittivity ε∞ are 4.602, 6.171 and 9.557, with a mean of 6.777. Their square roots, 2.145, 2.484 and 3.091, are the refractive indices well below the gap and above the vibrations.

## Born charges

A Born charge Z*(αβ) is the dipole along α that appears for each Å that the atom moves along β, which is also the force along β in a field along α. The charges have to sum to zero over the cell. Our DFT code's raw ones missed that by 0.28 e, which it took off itself. The printed tensors come to the following in e, for one atom of each site:

| Site | Atoms | Mean | Principal values of the symmetric part |
| --- | --- | --- | --- |
| O1 | 1 | -2.159 | -3.72 -1.50 -1.26 |
| O2 | 1 | -2.295 | -3.94 -1.67 -1.27 |
| O3 | 1 | -2.021 | -2.99 -1.82 -1.24 |
| Si1 | 1 | 2.871 | 1.98 3.14 3.48 |
| Si2 | 1 | 3.018 | 2.16 3.41 3.48 |
| Si3 | 1 | 1.940 | 0.95 2.07 2.80 |
| Si4 | 1 | 3.089 | 2.14 3.45 3.68 |
| Si5 | 1 | 2.931 | 1.89 3.43 3.47 |
| Si6 | 1 | 2.219 | 0.74 2.78 3.13 |
| Si7 | 1 | 2.675 | 1.71 2.89 3.42 |
| Si8 | 1 | 2.815 | 1.94 3.10 3.40 |
| Si9 | 1 | 2.035 | 1.03 2.26 2.82 |
| Se1 | 1 | -1.705 | -2.80 -2.00 -0.32 |
| Se2 | 1 | -1.340 | -2.43 -1.32 -0.27 |
| Se3 | 1 | -1.404 | -2.15 -1.63 -0.43 |
| Se4 | 1 | -1.232 | -2.24 -1.33 -0.13 |
| Se5 | 1 | -1.395 | -2.41 -1.28 -0.49 |
| Se6 | 1 | -1.162 | -1.50 -1.36 -0.62 |
| Se7 | 1 | -2.121 | -3.66 -2.13 -0.57 |
| Se8 | 1 | -2.101 | -3.61 -1.92 -0.77 |
| Se9 | 1 | -1.259 | -2.40 -1.26 -0.12 |
| Se10 | 1 | -1.876 | -2.83 -2.39 -0.40 |
| Se11 | 1 | -1.247 | -2.33 -1.09 -0.33 |
| Se12 | 1 | -1.729 | -2.72 -2.13 -0.33 |
| Se13 | 1 | -1.191 | -2.27 -0.99 -0.31 |
| Se14 | 1 | -1.202 | -1.69 -1.44 -0.48 |
| Se15 | 1 | -1.543 | -2.50 -1.69 -0.44 |
| Se16 | 1 | -2.152 | -3.59 -1.96 -0.91 |
| Se17 | 1 | -2.168 | -3.69 -2.17 -0.64 |
| Se18 | 1 | -1.211 | -2.27 -1.03 -0.34 |
| Se19 | 1 | -1.330 | -2.00 -1.69 -0.30 |
| Se20 | 1 | -1.264 | -2.42 -1.10 -0.27 |
| Se21 | 1 | -1.283 | -1.83 -1.60 -0.42 |
| Se22 | 1 | -1.162 | -2.30 -0.96 -0.23 |
| Se23 | 1 | -1.438 | -2.44 -1.26 -0.62 |
| Se24 | 1 | -1.219 | -1.48 -1.42 -0.75 |
| Se25 | 1 | -1.984 | -3.63 -1.76 -0.56 |
| Se26 | 1 | -1.974 | -3.66 -1.65 -0.61 |
| Se27 | 1 | -1.210 | -2.43 -1.07 -0.13 |
| Zr1 | 1 | 4.259 | 1.92 3.58 7.28 |
| Zr2 | 1 | 3.792 | 1.17 3.22 6.98 |
| Zr3 | 1 | 4.103 | 1.69 3.41 7.21 |
| Zr4 | 1 | 3.890 | 1.23 3.46 6.98 |
| Zr5 | 1 | 3.986 | 1.88 2.85 7.22 |
| Zr6 | 1 | 3.754 | 1.24 3.00 7.02 |

The mean Born charges are -2.16 on O (nominally -2), +2.62 on Si (nominally +4), -1.51 on Se (nominally -2) and +3.96 on Zr (nominally +4). A Born charge differs from the ion's own charge because electrons shift along the bonds as their lengths change. The nominal charges are only those assumed for the formula, and needn't be the ions' own.

## The lattice's part

In a slow field the ions move too, along the modes that were calculated for the vibrations at Γ. A mode with the mass-weighted eigenvector e has the dipole p(α) = Σ Z*(αβ) e(β)/√m, summed over the atoms, and adds 4π(e²/4πε₀) p(α) p(β)/(V ω²) to the permittivity, where e²/4πε₀ = 14.400 eV Å.

For the mode that adds most, at 78 cm⁻¹ (A″), |p|² is 0.32804 e²/amu, ω² is 0.02226 eV/Å²/amu and V is 1167.20 Å³. So it adds 4π × 14.400 × 0.32804/(1167.20 × 0.02226) = 2.284 to the trace, or 0.761 to the mean. All the real modes that carry a dipole follow.

| cm⁻¹ | Symmetry | Dipole p (e/√amu) | Δε xx | yy | zz | yz | xz | xy | Mean |
| --- | --- | --- | --- | --- | --- | --- | --- | --- | --- |
| 12.8 | A′ | 0.0050 0.0000 -0.0070 | 0.007 | 0.000 | 0.013 | 0.000 | -0.009 | 0.000 | 0.006 |
| 19.9 | A′ | 0.0040 0.0000 0.0081 | 0.002 | 0.000 | 0.007 | 0.000 | 0.003 | 0.000 | 0.003 |
| 20.1 | A″ | 0.0000 0.0018 0.0000 | 0.000 | 0.000 | 0.000 | 0.000 | 0.000 | 0.000 | 0.000 |
| 21.1 | A″ | 0.0000 -0.0026 0.0000 | 0.000 | 0.001 | 0.000 | 0.000 | 0.000 | 0.000 | 0.000 |
| 24.5 | A′ | -0.0103 0.0000 0.0060 | 0.007 | 0.000 | 0.003 | 0.000 | -0.004 | 0.000 | 0.003 |
| 26.5 | A′ | -0.0067 0.0000 -0.0039 | 0.003 | 0.000 | 0.001 | 0.000 | 0.002 | 0.000 | 0.001 |
| 29.7 | A′ | -0.0048 0.0000 0.0028 | 0.001 | 0.000 | 0.000 | 0.000 | -0.001 | 0.000 | 0.000 |
| 34.1 | A′ | -0.0042 0.0000 -0.0144 | 0.001 | 0.000 | 0.007 | 0.000 | 0.002 | 0.000 | 0.003 |
| 37.5 | A′ | -0.0054 0.0000 -0.0003 | 0.001 | 0.000 | 0.000 | 0.000 | 0.000 | 0.000 | 0.000 |
| 38.0 | A′ | -0.0132 0.0000 -0.0071 | 0.005 | 0.000 | 0.001 | 0.000 | 0.003 | 0.000 | 0.002 |
| 38.4 | A″ | 0.0000 0.0139 0.0000 | 0.000 | 0.006 | 0.000 | 0.000 | 0.000 | 0.000 | 0.002 |
| 39.5 | A′ | 0.0049 0.0000 0.0110 | 0.001 | 0.000 | 0.003 | 0.000 | 0.001 | 0.000 | 0.001 |
| 40.8 | A″ | 0.0000 0.0112 0.0000 | 0.000 | 0.003 | 0.000 | 0.000 | 0.000 | 0.000 | 0.001 |
| 42.4 | A″ | 0.0000 0.0912 0.0000 | 0.000 | 0.195 | 0.000 | 0.000 | 0.000 | 0.000 | 0.065 |
| 44.2 | A′ | 0.0019 0.0000 0.0118 | 0.000 | 0.000 | 0.003 | 0.000 | 0.000 | 0.000 | 0.001 |
| 59.6 | A′ | -0.0062 0.0000 -0.0143 | 0.000 | 0.000 | 0.002 | 0.000 | 0.001 | 0.000 | 0.001 |
| 61.7 | A′ | 0.0060 0.0000 -0.0256 | 0.000 | 0.000 | 0.007 | 0.000 | -0.002 | 0.000 | 0.003 |
| 64.7 | A′ | 0.0017 0.0000 -0.0194 | 0.000 | 0.000 | 0.004 | 0.000 | 0.000 | 0.000 | 0.001 |
| 66.2 | A″ | 0.0000 -0.2271 0.0000 | 0.000 | 0.497 | 0.000 | 0.000 | 0.000 | 0.000 | 0.166 |
| 66.6 | A″ | 0.0000 0.0255 0.0000 | 0.000 | 0.006 | 0.000 | 0.000 | 0.000 | 0.000 | 0.002 |
| 66.8 | A′ | 0.0094 0.0000 0.0087 | 0.001 | 0.000 | 0.001 | 0.000 | 0.001 | 0.000 | 0.001 |
| 67.4 | A″ | 0.0000 -0.1440 0.0000 | 0.000 | 0.192 | 0.000 | 0.000 | 0.000 | 0.000 | 0.064 |
| 67.5 | A′ | -0.0035 0.0000 0.0071 | 0.000 | 0.000 | 0.000 | 0.000 | 0.000 | 0.000 | 0.000 |
| 69.4 | A″ | 0.0000 0.0112 0.0000 | 0.000 | 0.001 | 0.000 | 0.000 | 0.000 | 0.000 | 0.000 |
| 70.4 | A″ | 0.0000 -0.1615 0.0000 | 0.000 | 0.222 | 0.000 | 0.000 | 0.000 | 0.000 | 0.074 |
| 71.5 | A′ | -0.0064 0.0000 0.0116 | 0.000 | 0.000 | 0.001 | 0.000 | -0.001 | 0.000 | 0.000 |
| 71.9 | A″ | 0.0000 0.0168 0.0000 | 0.000 | 0.002 | 0.000 | 0.000 | 0.000 | 0.000 | 0.001 |
| 77.1 | A″ | 0.0000 -0.0595 0.0000 | 0.000 | 0.025 | 0.000 | 0.000 | 0.000 | 0.000 | 0.008 |
| 77.8 | A″ | 0.0000 0.5728 0.0000 | 0.000 | 2.284 | 0.000 | 0.000 | 0.000 | 0.000 | 0.761 |
| 79.6 | A″ | 0.0000 0.3827 0.0000 | 0.000 | 0.973 | 0.000 | 0.000 | 0.000 | 0.000 | 0.324 |
| 90.9 | A″ | 0.0000 0.0813 0.0000 | 0.000 | 0.034 | 0.000 | 0.000 | 0.000 | 0.000 | 0.011 |
| 91.2 | A′ | -0.0289 0.0000 0.1087 | 0.004 | 0.000 | 0.060 | 0.000 | -0.016 | 0.000 | 0.021 |
| 92.4 | A″ | 0.0000 0.0809 0.0000 | 0.000 | 0.032 | 0.000 | 0.000 | 0.000 | 0.000 | 0.011 |
| 92.8 | A′ | 0.0122 0.0000 0.0197 | 0.001 | 0.000 | 0.002 | 0.000 | 0.001 | 0.000 | 0.001 |
| 94.7 | A′ | -0.0157 0.0000 0.0428 | 0.001 | 0.000 | 0.009 | 0.000 | -0.003 | 0.000 | 0.003 |
| 94.9 | A″ | 0.0000 -0.1498 0.0000 | 0.000 | 0.105 | 0.000 | 0.000 | 0.000 | 0.000 | 0.035 |
| 97.4 | A′ | -0.0051 0.0000 0.0421 | 0.000 | 0.000 | 0.008 | 0.000 | -0.001 | 0.000 | 0.003 |
| 99.6 | A′ | -0.0324 0.0000 0.0899 | 0.004 | 0.000 | 0.034 | 0.000 | -0.012 | 0.000 | 0.013 |
| 100.8 | A′ | 0.0105 0.0000 -0.0006 | 0.000 | 0.000 | 0.000 | 0.000 | 0.000 | 0.000 | 0.000 |
| 105.0 | A″ | 0.0000 -0.2959 0.0000 | 0.000 | 0.335 | 0.000 | 0.000 | 0.000 | 0.000 | 0.112 |
| 105.0 | A″ | 0.0000 -0.5185 0.0000 | 0.000 | 1.027 | 0.000 | 0.000 | 0.000 | 0.000 | 0.342 |
| 105.8 | A″ | 0.0000 0.3551 0.0000 | 0.000 | 0.475 | 0.000 | 0.000 | 0.000 | 0.000 | 0.158 |
| 106.5 | A′ | 0.0038 0.0000 0.0299 | 0.000 | 0.000 | 0.003 | 0.000 | 0.000 | 0.000 | 0.001 |
| 107.2 | A′ | -0.0256 0.0000 0.0772 | 0.002 | 0.000 | 0.022 | 0.000 | -0.007 | 0.000 | 0.008 |
| 110.7 | A′ | 0.0303 0.0000 -0.0216 | 0.003 | 0.000 | 0.002 | 0.000 | -0.002 | 0.000 | 0.002 |
| 113.3 | A′ | -0.0051 0.0000 0.0163 | 0.000 | 0.000 | 0.001 | 0.000 | 0.000 | 0.000 | 0.000 |
| 114.9 | A′ | -0.0241 0.0000 0.1134 | 0.002 | 0.000 | 0.041 | 0.000 | -0.009 | 0.000 | 0.014 |
| 115.5 | A′ | -0.0080 0.0000 -0.0554 | 0.000 | 0.000 | 0.010 | 0.000 | 0.001 | 0.000 | 0.003 |
| 123.2 | A′ | 0.0286 0.0000 -0.0992 | 0.002 | 0.000 | 0.027 | 0.000 | -0.008 | 0.000 | 0.010 |
| 125.0 | A″ | 0.0000 -0.0580 0.0000 | 0.000 | 0.009 | 0.000 | 0.000 | 0.000 | 0.000 | 0.003 |
| 125.2 | A′ | 0.0401 0.0000 -0.0207 | 0.004 | 0.000 | 0.001 | 0.000 | -0.002 | 0.000 | 0.002 |
| 125.3 | A″ | 0.0000 -0.0449 0.0000 | 0.000 | 0.005 | 0.000 | 0.000 | 0.000 | 0.000 | 0.002 |
| 126.0 | A′ | -0.0081 0.0000 -0.0385 | 0.000 | 0.000 | 0.004 | 0.000 | 0.001 | 0.000 | 0.001 |
| 126.3 | A″ | 0.0000 0.0035 0.0000 | 0.000 | 0.000 | 0.000 | 0.000 | 0.000 | 0.000 | 0.000 |
| 133.8 | A′ | 0.0252 0.0000 0.0534 | 0.001 | 0.000 | 0.007 | 0.000 | 0.003 | 0.000 | 0.003 |
| 135.3 | A′ | 0.0306 0.0000 -0.0691 | 0.002 | 0.000 | 0.011 | 0.000 | -0.005 | 0.000 | 0.004 |
| 136.3 | A″ | 0.0000 -0.0473 0.0000 | 0.000 | 0.005 | 0.000 | 0.000 | 0.000 | 0.000 | 0.002 |
| 136.3 | A′ | -0.0228 0.0000 -0.0141 | 0.001 | 0.000 | 0.000 | 0.000 | 0.001 | 0.000 | 0.001 |
| 136.5 | A″ | 0.0000 -0.0445 0.0000 | 0.000 | 0.004 | 0.000 | 0.000 | 0.000 | 0.000 | 0.001 |
| 139.3 | A″ | 0.0000 0.2070 0.0000 | 0.000 | 0.093 | 0.000 | 0.000 | 0.000 | 0.000 | 0.031 |
| 150.1 | A′ | 0.0927 0.0000 -0.1392 | 0.016 | 0.000 | 0.036 | 0.000 | -0.024 | 0.000 | 0.017 |
| 150.6 | A′ | -0.0176 0.0000 0.0656 | 0.001 | 0.000 | 0.008 | 0.000 | -0.002 | 0.000 | 0.003 |
| 151.9 | A′ | -0.0397 0.0000 -0.0564 | 0.003 | 0.000 | 0.006 | 0.000 | 0.004 | 0.000 | 0.003 |
| 156.0 | A″ | 0.0000 0.3188 0.0000 | 0.000 | 0.176 | 0.000 | 0.000 | 0.000 | 0.000 | 0.059 |
| 157.4 | A′ | -0.0099 0.0000 0.0044 | 0.000 | 0.000 | 0.000 | 0.000 | 0.000 | 0.000 | 0.000 |
| 158.5 | A″ | 0.0000 0.3218 0.0000 | 0.000 | 0.174 | 0.000 | 0.000 | 0.000 | 0.000 | 0.058 |
| 158.6 | A′ | 0.0166 0.0000 0.0378 | 0.000 | 0.000 | 0.002 | 0.000 | 0.001 | 0.000 | 0.001 |
| 162.9 | A″ | 0.0000 0.1722 0.0000 | 0.000 | 0.047 | 0.000 | 0.000 | 0.000 | 0.000 | 0.016 |
| 163.8 | A′ | 0.0154 0.0000 -0.0756 | 0.000 | 0.000 | 0.009 | 0.000 | -0.002 | 0.000 | 0.003 |
| 165.1 | A′ | -0.0206 0.0000 0.0194 | 0.001 | 0.000 | 0.001 | 0.000 | -0.001 | 0.000 | 0.000 |
| 165.9 | A′ | -0.0046 0.0000 -0.0042 | 0.000 | 0.000 | 0.000 | 0.000 | 0.000 | 0.000 | 0.000 |
| 168.7 | A′ | 0.0098 0.0000 -0.0273 | 0.000 | 0.000 | 0.001 | 0.000 | 0.000 | 0.000 | 0.000 |
| 174.2 | A″ | 0.0000 -1.1105 0.0000 | 0.000 | 1.714 | 0.000 | 0.000 | 0.000 | 0.000 | 0.571 |
| 174.8 | A″ | 0.0000 -1.0333 0.0000 | 0.000 | 1.473 | 0.000 | 0.000 | 0.000 | 0.000 | 0.491 |
| 177.7 | A″ | 0.0000 -1.0133 0.0000 | 0.000 | 1.371 | 0.000 | 0.000 | 0.000 | 0.000 | 0.457 |
| 185.1 | A′ | -0.0060 0.0000 0.0449 | 0.000 | 0.000 | 0.002 | 0.000 | 0.000 | 0.000 | 0.001 |
| 185.7 | A′ | 0.0686 0.0000 -0.2552 | 0.006 | 0.000 | 0.080 | 0.000 | -0.021 | 0.000 | 0.028 |
| 186.7 | A′ | -0.0965 0.0000 0.1118 | 0.011 | 0.000 | 0.015 | 0.000 | -0.013 | 0.000 | 0.009 |
| 204.2 | A′ | -0.1006 0.0000 0.2991 | 0.010 | 0.000 | 0.090 | 0.000 | -0.030 | 0.000 | 0.034 |
| 204.7 | A′ | 0.0976 0.0000 -0.2767 | 0.010 | 0.000 | 0.077 | 0.000 | -0.027 | 0.000 | 0.029 |
| 206.1 | A′ | 0.0915 0.0000 0.0784 | 0.008 | 0.000 | 0.006 | 0.000 | 0.007 | 0.000 | 0.005 |
| 209.0 | A″ | 0.0000 -0.3445 0.0000 | 0.000 | 0.115 | 0.000 | 0.000 | 0.000 | 0.000 | 0.038 |
| 210.0 | A″ | 0.0000 -0.3277 0.0000 | 0.000 | 0.103 | 0.000 | 0.000 | 0.000 | 0.000 | 0.034 |
| 212.7 | A″ | 0.0000 -0.3157 0.0000 | 0.000 | 0.093 | 0.000 | 0.000 | 0.000 | 0.000 | 0.031 |
| 213.6 | A′ | -0.0267 0.0000 0.1579 | 0.001 | 0.000 | 0.023 | 0.000 | -0.004 | 0.000 | 0.008 |
| 217.0 | A′ | -0.0186 0.0000 0.0054 | 0.000 | 0.000 | 0.000 | 0.000 | 0.000 | 0.000 | 0.000 |
| 218.2 | A′ | -0.0065 0.0000 0.0221 | 0.000 | 0.000 | 0.000 | 0.000 | 0.000 | 0.000 | 0.000 |
| 230.5 | A′ | 0.3133 0.0000 -0.4490 | 0.078 | 0.000 | 0.160 | 0.000 | -0.112 | 0.000 | 0.079 |
| 231.9 | A′ | -0.0654 0.0000 -0.1080 | 0.003 | 0.000 | 0.009 | 0.000 | 0.006 | 0.000 | 0.004 |
| 233.0 | A′ | 0.0433 0.0000 -0.0971 | 0.001 | 0.000 | 0.007 | 0.000 | -0.003 | 0.000 | 0.003 |
| 235.5 | A′ | -0.0912 0.0000 -0.1639 | 0.006 | 0.000 | 0.020 | 0.000 | 0.011 | 0.000 | 0.009 |
| 235.7 | A′ | -0.2267 0.0000 0.2906 | 0.039 | 0.000 | 0.064 | 0.000 | -0.050 | 0.000 | 0.034 |
| 240.7 | A′ | -0.0009 0.0000 -0.3552 | 0.000 | 0.000 | 0.092 | 0.000 | 0.000 | 0.000 | 0.031 |
| 249.2 | A′ | -0.2105 0.0000 -0.0893 | 0.030 | 0.000 | 0.005 | 0.000 | 0.013 | 0.000 | 0.012 |
| 250.0 | A′ | -0.0089 0.0000 -0.0825 | 0.000 | 0.000 | 0.005 | 0.000 | 0.000 | 0.000 | 0.002 |
| 251.4 | A′ | -0.1040 0.0000 -0.0747 | 0.007 | 0.000 | 0.004 | 0.000 | 0.005 | 0.000 | 0.004 |
| 256.7 | A′ | -0.0962 0.0000 0.6182 | 0.006 | 0.000 | 0.245 | 0.000 | -0.038 | 0.000 | 0.084 |
| 259.4 | A′ | -0.1198 0.0000 -0.2253 | 0.009 | 0.000 | 0.032 | 0.000 | 0.017 | 0.000 | 0.014 |
| 261.5 | A′ | -0.2808 0.0000 0.1070 | 0.049 | 0.000 | 0.007 | 0.000 | -0.019 | 0.000 | 0.019 |
| 296.0 | A′ | -0.0024 0.0000 -0.0591 | 0.000 | 0.000 | 0.002 | 0.000 | 0.000 | 0.000 | 0.001 |
| 296.7 | A′ | -0.0117 0.0000 0.0650 | 0.000 | 0.000 | 0.002 | 0.000 | 0.000 | 0.000 | 0.001 |
| 300.2 | A′ | 0.0527 0.0000 -0.0474 | 0.001 | 0.000 | 0.001 | 0.000 | -0.001 | 0.000 | 0.001 |
| 308.5 | A′ | 0.0493 0.0000 -0.0165 | 0.001 | 0.000 | 0.000 | 0.000 | 0.000 | 0.000 | 0.000 |
| 309.4 | A′ | 0.0304 0.0000 0.0372 | 0.000 | 0.000 | 0.001 | 0.000 | 0.000 | 0.000 | 0.000 |
| 312.9 | A′ | -0.0444 0.0000 -0.0143 | 0.001 | 0.000 | 0.000 | 0.000 | 0.000 | 0.000 | 0.000 |
| 344.4 | A″ | 0.0000 -0.3462 0.0000 | 0.000 | 0.043 | 0.000 | 0.000 | 0.000 | 0.000 | 0.014 |
| 345.3 | A″ | 0.0000 -0.7659 0.0000 | 0.000 | 0.207 | 0.000 | 0.000 | 0.000 | 0.000 | 0.069 |
| 352.4 | A″ | 0.0000 -0.6607 0.0000 | 0.000 | 0.148 | 0.000 | 0.000 | 0.000 | 0.000 | 0.049 |
| 358.0 | A″ | 0.0000 -0.4908 0.0000 | 0.000 | 0.079 | 0.000 | 0.000 | 0.000 | 0.000 | 0.026 |
| 358.4 | A″ | 0.0000 0.2898 0.0000 | 0.000 | 0.028 | 0.000 | 0.000 | 0.000 | 0.000 | 0.009 |
| 360.5 | A″ | 0.0000 0.3688 0.0000 | 0.000 | 0.044 | 0.000 | 0.000 | 0.000 | 0.000 | 0.015 |
| 362.0 | A″ | 0.0000 0.9082 0.0000 | 0.000 | 0.265 | 0.000 | 0.000 | 0.000 | 0.000 | 0.088 |
| 363.0 | A″ | 0.0000 1.0379 0.0000 | 0.000 | 0.345 | 0.000 | 0.000 | 0.000 | 0.000 | 0.115 |
| 365.6 | A″ | 0.0000 0.8849 0.0000 | 0.000 | 0.247 | 0.000 | 0.000 | 0.000 | 0.000 | 0.082 |
| 406.4 | A′ | 0.2443 0.0000 0.0744 | 0.015 | 0.000 | 0.001 | 0.000 | 0.005 | 0.000 | 0.006 |
| 408.7 | A′ | 0.2578 0.0000 -0.0674 | 0.017 | 0.000 | 0.001 | 0.000 | -0.004 | 0.000 | 0.006 |
| 409.1 | A′ | -0.1739 0.0000 -0.1083 | 0.008 | 0.000 | 0.003 | 0.000 | 0.005 | 0.000 | 0.004 |
| 470.9 | A′ | -0.0737 0.0000 -0.1357 | 0.001 | 0.000 | 0.003 | 0.000 | 0.002 | 0.000 | 0.002 |
| 472.5 | A′ | 0.0558 0.0000 -0.2809 | 0.001 | 0.000 | 0.015 | 0.000 | -0.003 | 0.000 | 0.005 |
| 474.4 | A′ | -0.4550 0.0000 -0.1191 | 0.039 | 0.000 | 0.003 | 0.000 | 0.010 | 0.000 | 0.014 |
| 492.4 | A′ | -0.5339 0.0000 1.5468 | 0.050 | 0.000 | 0.416 | 0.000 | -0.144 | 0.000 | 0.155 |
| 498.3 | A′ | 0.1234 0.0000 -0.1146 | 0.003 | 0.000 | 0.002 | 0.000 | -0.002 | 0.000 | 0.002 |
| 504.2 | A′ | -0.4758 0.0000 -0.2603 | 0.038 | 0.000 | 0.011 | 0.000 | 0.021 | 0.000 | 0.016 |
| 507.5 | A′ | 0.0026 0.0000 -0.0382 | 0.000 | 0.000 | 0.000 | 0.000 | 0.000 | 0.000 | 0.000 |
| 511.1 | A′ | 0.0487 0.0000 0.1115 | 0.000 | 0.000 | 0.002 | 0.000 | 0.001 | 0.000 | 0.001 |
| 511.5 | A′ | 0.2181 0.0000 0.0152 | 0.008 | 0.000 | 0.000 | 0.000 | 0.001 | 0.000 | 0.003 |
| 677.1 | A′ | -0.0552 0.0000 0.1503 | 0.000 | 0.000 | 0.002 | 0.000 | -0.001 | 0.000 | 0.001 |
| 678.2 | A′ | 0.1256 0.0000 -0.2479 | 0.001 | 0.000 | 0.006 | 0.000 | -0.003 | 0.000 | 0.002 |
| 679.0 | A′ | -0.0738 0.0000 -0.0940 | 0.000 | 0.000 | 0.001 | 0.000 | 0.001 | 0.000 | 0.000 |
| 1059.7 | A′ | 0.9498 0.0000 0.6179 | 0.034 | 0.000 | 0.014 | 0.000 | 0.022 | 0.000 | 0.016 |
| 1069.1 | A′ | -1.0790 0.0000 -0.1658 | 0.043 | 0.000 | 0.001 | 0.000 | 0.007 | 0.000 | 0.015 |
| 1079.5 | A′ | -0.9525 0.0000 0.0434 | 0.033 | 0.000 | 0.000 | 0.000 | -0.001 | 0.000 | 0.011 |

With ε∞, the static permittivity is:

```
 5.418   0.000  -0.913
 0.000  22.762   0.000
-0.913   0.000   7.797
```

Its principal values are 5.11, 8.11 and 22.76, with a mean of 11.99, of which the lattice gives 43%. It is the value at fixed cell shape, harmonic and at 0 K.

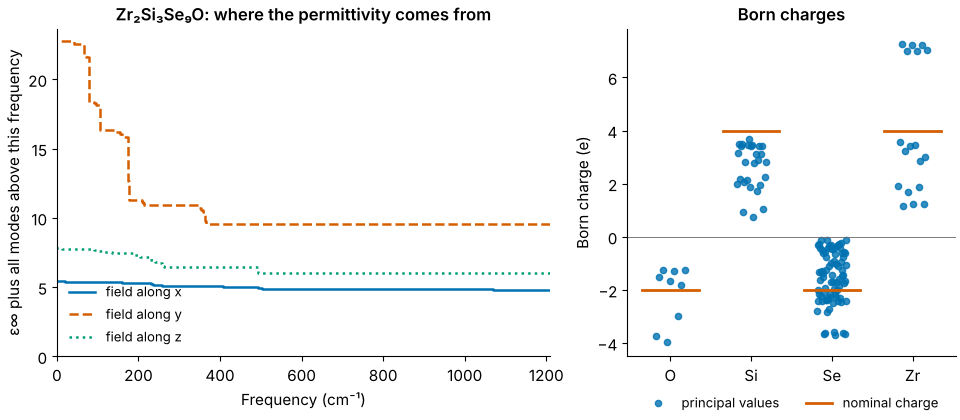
Left: the diagonal entries of the permittivity of polymorph S1 of Zr2Si3Se9O, as ε∞ plus what each real polar mode adds, summed from the highest mode down, so that they reach the static values at zero frequency. Right: the three principal values of the Born charge of each site, by element.

## Longitudinal modes

A long longitudinal wave of polarisation carries its own field, which stiffens it. For a wave along the unit vector q, the dynamical matrix gains 4π(e²/4πε₀) (q·p)(q·p)′/(V q·ε∞·q) between any two polar modes. The table has the polar modes' frequencies in cm⁻¹, in order, without that field and for waves along each axis. A row needn't be one mode throughout, since the field mixes them.

| No field | q along x | q along y | q along z |
| --- | --- | --- | --- |
| 12.8 | 12.8 | 12.8 | 12.8 |
| 19.9 | 20.0 | 19.9 | 20.0 |
| 20.1 | 20.1 | 20.1 | 20.1 |
| 21.1 | 21.1 | 21.1 | 21.1 |
| 24.5 | 24.6 | 24.5 | 24.5 |
| 26.5 | 26.5 | 26.5 | 26.5 |
| 29.7 | 29.7 | 29.7 | 29.7 |
| 34.1 | 34.1 | 34.1 | 34.2 |
| 37.5 | 37.5 | 37.5 | 37.5 |
| 38.0 | 38.0 | 38.0 | 38.0 |
| 38.4 | 38.4 | 38.4 | 38.4 |
| 39.5 | 39.5 | 39.5 | 39.5 |
| 40.8 | 40.8 | 40.8 | 40.8 |
| 42.4 | 42.4 | 42.6 | 42.4 |
| 44.2 | 44.2 | 44.2 | 44.2 |
| 59.6 | 59.6 | 59.6 | 59.6 |
| 61.7 | 61.7 | 61.7 | 61.8 |
| 64.7 | 64.7 | 64.7 | 64.7 |
| 66.2 | 66.2 | 66.5 | 66.2 |
| 66.6 | 66.6 | 66.6 | 66.6 |
| 66.8 | 66.8 | 66.8 | 66.8 |
| 67.4 | 67.4 | 67.5 | 67.4 |
| 67.5 | 67.5 | 67.7 | 67.5 |
| 69.4 | 69.4 | 69.4 | 69.4 |
| 70.4 | 70.4 | 70.6 | 70.4 |
| 71.5 | 71.5 | 71.5 | 71.5 |
| 71.9 | 71.9 | 71.9 | 71.9 |
| 77.1 | 77.1 | 77.1 | 77.1 |
| 77.8 | 77.8 | 79.0 | 77.8 |
| 79.6 | 79.6 | 84.1 | 79.6 |
| 90.9 | 90.9 | 91.0 | 90.9 |
| 91.2 | 91.2 | 91.2 | 91.5 |
| 92.4 | 92.4 | 92.5 | 92.4 |
| 92.8 | 92.8 | 92.8 | 92.8 |
| 94.7 | 94.7 | 94.7 | 94.7 |
| 94.9 | 94.9 | 95.1 | 94.9 |
| 97.4 | 97.4 | 97.4 | 97.5 |
| 99.6 | 99.7 | 99.6 | 99.8 |
| 100.8 | 100.8 | 100.8 | 100.8 |
| 105.0 | 105.0 | 105.0 | 105.0 |
| 105.0 | 105.0 | 105.6 | 105.0 |
| 105.8 | 105.8 | 106.5 | 105.8 |
| 106.5 | 106.5 | 107.2 | 106.5 |
| 107.2 | 107.2 | 110.7 | 107.3 |
| 110.7 | 110.7 | 111.1 | 110.7 |
| 113.3 | 113.3 | 113.3 | 113.3 |
| 114.9 | 114.9 | 114.9 | 115.2 |
| 115.5 | 115.5 | 115.5 | 115.6 |
| 123.2 | 123.2 | 123.2 | 123.4 |
| 125.0 | 125.0 | 125.0 | 125.0 |
| 125.2 | 125.2 | 125.2 | 125.2 |
| 125.3 | 125.3 | 125.4 | 125.3 |
| 126.0 | 126.0 | 126.0 | 126.0 |
| 126.3 | 126.3 | 126.3 | 126.3 |
| 133.8 | 133.8 | 133.8 | 133.9 |
| 135.3 | 135.3 | 135.3 | 135.4 |
| 136.3 | 136.3 | 136.3 | 136.3 |
| 136.3 | 136.3 | 136.3 | 136.3 |
| 136.5 | 136.5 | 136.5 | 136.5 |
| 139.3 | 139.3 | 139.6 | 139.3 |
| 150.1 | 150.3 | 150.1 | 150.3 |
| 150.6 | 150.6 | 150.6 | 150.7 |
| 151.9 | 152.0 | 151.9 | 152.0 |
| 156.0 | 156.0 | 156.3 | 156.0 |
| 157.4 | 157.4 | 157.4 | 157.4 |
| 158.5 | 158.5 | 158.6 | 158.5 |
| 158.6 | 158.6 | 159.0 | 158.6 |
| 162.9 | 162.9 | 163.0 | 162.9 |
| 163.8 | 163.8 | 163.8 | 163.9 |
| 165.1 | 165.1 | 165.1 | 165.1 |
| 165.9 | 166.0 | 165.9 | 166.0 |
| 168.7 | 168.7 | 168.7 | 168.7 |
| 174.2 | 174.2 | 174.5 | 174.2 |
| 174.8 | 174.8 | 176.7 | 174.8 |
| 177.7 | 177.7 | 185.1 | 177.7 |
| 185.1 | 185.1 | 185.7 | 185.1 |
| 185.7 | 185.8 | 186.7 | 186.3 |
| 186.7 | 186.9 | 202.5 | 187.1 |
| 204.2 | 204.3 | 204.2 | 204.4 |
| 204.7 | 204.9 | 204.7 | 205.9 |
| 206.1 | 206.2 | 206.1 | 206.7 |
| 209.0 | 209.0 | 209.5 | 209.0 |
| 210.0 | 210.0 | 211.7 | 210.0 |
| 212.7 | 212.7 | 213.6 | 212.7 |
| 213.6 | 213.6 | 217.0 | 213.9 |
| 217.0 | 217.0 | 218.2 | 217.0 |
| 218.2 | 218.2 | 222.4 | 218.2 |
| 230.5 | 231.6 | 230.5 | 231.7 |
| 231.9 | 232.1 | 231.9 | 232.3 |
| 233.0 | 233.1 | 233.0 | 233.2 |
| 235.5 | 235.5 | 235.5 | 235.5 |
| 235.7 | 237.0 | 235.7 | 237.0 |
| 240.7 | 240.7 | 240.7 | 242.6 |
| 249.2 | 249.9 | 249.2 | 249.3 |
| 250.0 | 250.0 | 250.0 | 250.0 |
| 251.4 | 251.6 | 251.4 | 251.4 |
| 256.7 | 256.8 | 256.7 | 258.9 |
| 259.4 | 259.5 | 259.4 | 261.3 |
| 261.5 | 263.2 | 261.5 | 264.8 |
| 296.0 | 296.0 | 296.0 | 296.1 |
| 296.7 | 296.7 | 296.7 | 296.7 |
| 300.2 | 300.2 | 300.2 | 300.2 |
| 308.5 | 308.5 | 308.5 | 308.5 |
| 309.4 | 309.5 | 309.4 | 309.5 |
| 312.9 | 312.9 | 312.9 | 312.9 |
| 344.4 | 344.4 | 344.5 | 344.4 |
| 345.3 | 345.3 | 347.0 | 345.3 |
| 352.4 | 352.4 | 353.5 | 352.4 |
| 358.0 | 358.0 | 358.3 | 358.0 |
| 358.4 | 358.4 | 358.7 | 358.4 |
| 360.5 | 360.5 | 360.6 | 360.5 |
| 362.0 | 362.0 | 362.4 | 362.0 |
| 363.0 | 363.0 | 364.8 | 363.0 |
| 365.6 | 365.6 | 390.7 | 365.6 |
| 406.4 | 406.8 | 406.4 | 406.4 |
| 408.7 | 408.9 | 408.7 | 408.7 |
| 409.1 | 410.0 | 409.1 | 409.1 |
| 470.9 | 471.0 | 470.9 | 471.0 |
| 472.5 | 472.5 | 472.5 | 472.8 |
| 474.4 | 475.9 | 474.4 | 474.4 |
| 492.4 | 494.6 | 492.4 | 498.2 |
| 498.3 | 498.4 | 498.3 | 503.4 |
| 504.2 | 506.5 | 504.2 | 507.5 |
| 507.5 | 507.5 | 507.5 | 510.2 |
| 511.1 | 511.1 | 511.1 | 511.5 |
| 511.5 | 512.2 | 511.5 | 512.7 |
| 677.1 | 677.1 | 677.1 | 677.2 |
| 678.2 | 678.3 | 678.2 | 678.5 |
| 679.0 | 679.0 | 679.0 | 679.1 |
| 1059.7 | 1061.7 | 1059.7 | 1061.0 |
| 1069.1 | 1072.9 | 1069.1 | 1069.2 |
| 1079.5 | 1086.1 | 1079.5 | 1079.5 |

The Lyddane–Sachs–Teller relation checks the bookkeeping: the product of the squared frequencies with the field, over that without it, has to equal ε(0)/ε∞ along q. Along x the product is 1.136, and 5.418/4.768 = 1.136. Along y the product is 2.382, and 22.762/9.557 = 2.382. Along z the product is 1.298, and 7.797/6.005 = 1.298.

Over all directions the highest polar vibration reaches 1086 cm⁻¹, against 1080 without the field.

## Error bars

The mean of ε∞ is 6.78 ± 0.16. Worked out again, it changes by 0.160 with ε∞ raised by the program's estimate of its error.

The mean static permittivity is 11.99 ± 0.34. Worked out again, it changes by 0.153 with every frequency raised by 1.48%, as the tests moved the first frozen mode, with its noise added in quadrature; by 0.247 with the Born charges raised by the program's estimate of their error; by 0.160 with ε∞ raised by the program's estimate of its error. In quadrature those give 0.331.

By our DFT code's own warning the response is unsettled on its k-mesh, so the true error from the mesh may be several times these bars.

The error bars are numerical, and rounded up. They leave out the functional's own error, which is usually the larger, and all effects of temperature.

```
Our DFT code, r²SCAN, ε∞ and the Born charges: 45 atoms (Cm at rest), 7×2×2 k-points, 500 eV, 22.1 min on one NVIDIA H100 GPU
```

## Limits

The static value is harmonic, at 0 K and fixed cell shape, and leaves out any conduction by ions or electrons. The gap in r²SCAN is 0.56 eV. Such functionals usually make gaps too narrow, which makes ε∞ too high. At a narrow gap ε∞ converges slowly with the k-points, and our DFT code's own estimate of that error, on which the error bars rest, can be too small.

Further known sources of error: an incomplete relaxation.
